# Charges and bonding: Mg5Zn4O2F14, polymorph F1

The nominal charges in Mg5Zn4O2F14 are Mg +2, Zn +2, O -2 and F -1.

Values are for ordering F1-1 (Cm) alone. It stands for 99% of this polymorph's weight at 300 K, which includes any orderings that have no DFT of their own.

Bader's analysis divides space at the surfaces across which the electron density has no gradient, so that each nucleus has a basin. The basins were found in the density of all electrons, rebuilt from the projector-augmented waves, with the weights of Yu and Trinkle in critic2. The smooth valence density was then added up in them, since a grid can't resolve the cusps at the nuclei.

The cell has 25 atoms, and these vectors in Å, which fix the axes x, y and z and all fractional coordinates: a₁ = (0.0000, 3.0910, 0.0000); a₂ = (-0.0148, 0.0000, 4.6588); a₃ = (19.3444, -1.5455, -0.0199). The density is that of r²SCAN+rVV10 in VASP at 600 eV, on an 8×5×2 mesh of k-points, and is tabulated on a grid of 54×80×324 points.

```
       N       E                     dE             d eps       ncg     rms          rms(c)
DAV:   1    -0.184943980098E+03   -0.18494E+03   -0.35983E+00 12764   0.185E+01    0.123E+00
DAV:   2    -0.184942246611E+03    0.17335E-02   -0.21705E-01 15364   0.613E+00    0.715E-01
DAV:   3    -0.184937467090E+03    0.47795E-02   -0.42554E-02 14996   0.481E+00    0.321E-01
DAV:   4    -0.184936929153E+03    0.53794E-03   -0.86277E-03 15556   0.204E+00    0.199E-01
DAV:   5    -0.184936296667E+03    0.63249E-03   -0.25055E-03 15812   0.629E-01    0.427E-02
DAV:   6    -0.184936211116E+03    0.85551E-04   -0.35049E-04 15788   0.604E-01    0.323E-02
DAV:   7    -0.184936173675E+03    0.37441E-04   -0.10312E-04 14124   0.489E-01    0.939E-03
DAV:   8    -0.184936163185E+03    0.10490E-04   -0.17390E-05  8348   0.379E-01    0.891E-03
DAV:   9    -0.184936164434E+03   -0.12490E-05   -0.14957E-04 13796   0.167E-01    0.150E-02
DAV:  10    -0.184936167427E+03   -0.29930E-05   -0.38763E-05  7756   0.614E-02
   1 F= -.18493617E+03 E0= -.18493617E+03  d E =-.228835E-19
```

This is critic2's table, with the atoms in order of atomic number. Volumes are in bohr³, each of 0.14818 Å³. The last column has the valence electrons in each basin, and the columns cp, ncp and mult, which label the sites, aren't used. Nor are Pop and Lap, the sums of the whole density and its Laplacian, which the cusps spoil.

```
* Integrated atomic properties
# Integrable properties 1 to 4
# Id   cp   ncp   Name  Z   mult     Volume            Pop             Lap          electrons
  1    1    1      O    8   --   8.33411109E+01  9.25135771E+00 -6.71666766E-02  7.23931996E+00
  2    2    2      O    8   --   8.28354152E+01  9.22595243E+00  1.54565391E-01  7.23871800E+00
  3    3    3      F    9   --   8.73457735E+01  9.72262076E+00  2.86136447E-02  7.77167412E+00
  4    4    4      F    9   --   8.20557968E+01  9.74055375E+00 -1.01237218E-01  7.77769461E+00
  5    5    5      F    9   --   8.88566243E+01  9.83507854E+00 -3.17893995E-01  7.82383622E+00
  6    6    6      F    9   --   9.40126864E+01  9.89416939E+00 -6.25908133E-02  7.86105441E+00
  7    7    7      F    9   --   9.39884099E+01  9.96844565E+00  5.18412614E-02  7.86105485E+00
  8    8    8      F    9   --   9.95168092E+01  9.86024533E+00 -7.27489375E-02  7.86086432E+00
  9    9    9      F    9   --   8.84355572E+01  9.77691447E+00  1.57901933E-01  7.79771680E+00
  10   10   10     F    9   --   9.35887570E+01  9.87548986E+00 -2.40776503E-02  7.86056497E+00
  11   11   11     F    9   --   9.44751628E+01  9.90981171E+00 -3.63001524E-02  7.86167723E+00
  12   12   12     F    9   --   9.68800675E+01  9.84042721E+00  8.53911283E-02  7.79028003E+00
  13   13   13     F    9   --   9.73867053E+01  9.95475183E+00  5.82222026E-02  7.82049300E+00
  14   14   14     F    9   --   9.48961495E+01  9.89730802E+00 -7.55748129E-02  7.86042824E+00
  15   15   15     F    9   --   9.44285797E+01  9.87665611E+00 -4.07078052E-02  7.86155576E+00
  16   16   16     F    9   --   9.55650610E+01  9.94800688E+00  4.90554764E-02  7.85979829E+00
  17   17   17     Mg   12  --   3.12621982E+01  1.01852295E+01  1.16133182E-01  2.77702448E-01
  18   18   18     Mg   12  --   3.12380626E+01  1.01860967E+01 -4.42497383E-02  2.77931960E-01
  19   19   19     Mg   12  --   3.13131883E+01  1.01502099E+01 -3.81459823E-03  2.77470843E-01
  20   20   20     Mg   12  --   3.12671544E+01  1.01864006E+01  2.10842079E-02  2.77753367E-01
  21   21   21     Mg   12  --   3.14260498E+01  1.02129580E+01 -1.03484242E-01  2.80268299E-01
  22   22   22     Zn   30  --   5.83837501E+01  3.79188221E+01  1.56303375E-01  1.05240454E+01
  23   23   23     Zn   30  --   6.91529229E+01  2.79441333E+01  3.20998968E-02  1.06987692E+01
  24   24   24     Zn   30  --   5.92621374E+01  2.77866382E+01  3.22164576E-02  1.05389031E+01
  25   25   25     Zn   30  --   6.89472901E+01  2.96379455E+01  6.41848233E-03  1.07004246E+01
------------------------------------------------------------------------------------------------
  Sum                            1.87986142E+03  3.30786223E+02  4.45580465E-12  1.68000000E+02
```

critic2 took 4.5 s, reading the grids included, with 16 threads (Intel(R) Xeon(R) Processor).

The basins hold 168.000 of the cell's 168 valence electrons, and fill 278.57 of its 278.57 Å³. An atom's charge is the valence count that the calculation gives it, less the electrons N in its basin. Its radius is that of a sphere of the basin's volume.

| Site | Atoms | Fractional position | Valence | N | Charge (e) | Volume (Å³) | Radius (Å) |
| --- | --- | --- | --- | --- | --- | --- | --- |
| Mg1 | 1 | 0.547 0.239 0.093 | 2 | 0.278 | +1.722 | 4.63 | 1.03 |
| Mg2 | 1 | 0.430 0.237 0.859 | 2 | 0.278 | +1.722 | 4.63 | 1.03 |
| Mg3 | 1 | 0.105 0.743 0.210 | 2 | 0.278 | +1.722 | 4.64 | 1.03 |
| Mg4 | 1 | 0.988 0.738 0.976 | 2 | 0.278 | +1.722 | 4.63 | 1.03 |
| Mg5 | 1 | 0.872 0.732 0.743 | 2 | 0.280 | +1.720 | 4.66 | 1.04 |
| Zn1 | 1 | 0.665 0.237 0.330 | 12 | 10.524 | +1.476 | 8.65 | 1.27 |
| Zn2 | 1 | 0.750 0.178 0.501 | 12 | 10.699 | +1.301 | 10.25 | 1.35 |
| Zn3 | 1 | 0.302 0.745 0.605 | 12 | 10.539 | +1.461 | 8.78 | 1.28 |
| Zn4 | 1 | 0.218 0.674 0.436 | 12 | 10.700 | +1.300 | 10.22 | 1.35 |
| O1 | 1 | 0.257 0.939 0.514 | 6 | 7.239 | -1.239 | 12.35 | 1.43 |
| O2 | 1 | 0.711 0.437 0.421 | 6 | 7.239 | -1.239 | 12.27 | 1.43 |
| F1 | 1 | 0.786 0.479 0.573 | 7 | 7.772 | -0.772 | 12.94 | 1.46 |
| F2 | 1 | 0.183 0.981 0.366 | 7 | 7.778 | -0.778 | 12.16 | 1.43 |
| F3 | 1 | 0.626 0.951 0.252 | 7 | 7.824 | -0.824 | 13.17 | 1.46 |
| F4 | 1 | 0.511 0.939 0.021 | 7 | 7.861 | -0.861 | 13.93 | 1.49 |
| F5 | 1 | 0.466 0.537 0.932 | 7 | 7.861 | -0.861 | 13.93 | 1.49 |
| F6 | 1 | 0.393 0.943 0.786 | 7 | 7.861 | -0.861 | 14.75 | 1.52 |
| F7 | 1 | 0.143 0.458 0.286 | 7 | 7.798 | -0.798 | 13.10 | 1.46 |
| F8 | 1 | 0.069 0.038 0.137 | 7 | 7.861 | -0.861 | 13.87 | 1.49 |
| F9 | 1 | 0.952 0.036 0.904 | 7 | 7.862 | -0.862 | 14.00 | 1.50 |
| F10 | 1 | 0.827 0.950 0.654 | 7 | 7.790 | -0.790 | 14.36 | 1.51 |
| F11 | 1 | 0.349 0.538 0.698 | 7 | 7.821 | -0.821 | 14.43 | 1.51 |
| F12 | 1 | 0.583 0.536 0.166 | 7 | 7.860 | -0.860 | 14.06 | 1.50 |
| F13 | 1 | 0.024 0.440 0.048 | 7 | 7.862 | -0.862 | 13.99 | 1.49 |
| F14 | 1 | 0.908 0.439 0.816 | 7 | 7.860 | -0.860 | 14.16 | 1.50 |

For an error bar the charges were found again in r²SCAN with lighter settings: 500 eV, a 4×3×1 mesh, a grid of 48×64×270 points and no rVV10.

```
* Integrated atomic properties
# Integrable properties 1 to 4
# Id   cp   ncp   Name  Z   mult     Volume            Pop             Lap          electrons
  1    1    1      O    8   --   8.33841233E+01  9.28347311E+00 -1.11943919E-02  7.24098345E+00
  2    2    2      O    8   --   8.29041282E+01  9.32883173E+00 -1.50741792E-01  7.24030804E+00
  3    3    3      F    9   --   8.71056050E+01  9.69678775E+00 -6.59112935E-02  7.77191125E+00
  4    4    4      F    9   --   8.19676339E+01  9.76871445E+00 -1.26218712E-02  7.77844631E+00
  5    5    5      F    9   --   8.87520347E+01  1.00549072E+01  4.55868195E-01  7.82365794E+00
  6    6    6      F    9   --   9.38921841E+01  9.86670628E+00  3.07415883E-03  7.86050963E+00
  7    7    7      F    9   --   9.39147140E+01  9.79875676E+00 -7.18504505E-02  7.86071694E+00
  8    8    8      F    9   --   9.92119865E+01  9.87985752E+00  9.65530698E-02  7.85951555E+00
  9    9    9      F    9   --   8.82621913E+01  9.80732305E+00 -3.95829965E-02  7.79787061E+00
  10   10   10     F    9   --   9.34765968E+01  9.86235606E+00  8.52026506E-02  7.86004866E+00
  11   11   11     F    9   --   9.43687338E+01  9.88546228E+00  5.47050755E-02  7.86115971E+00
  12   12   12     F    9   --   9.67652198E+01  9.75121612E+00  8.43323964E-02  7.79110181E+00
  13   13   13     F    9   --   9.73993831E+01  9.75278619E+00  1.19113078E-01  7.82086693E+00
  14   14   14     F    9   --   9.46957306E+01  9.93079996E+00 -2.22865456E-01  7.85949776E+00
  15   15   15     F    9   --   9.42934236E+01  1.00498526E+01 -2.71154875E-02  7.86094407E+00
  16   16   16     F    9   --   9.53770226E+01  9.90023118E+00  7.06108462E-03  7.85893092E+00
  17   17   17     Mg   12  --   3.15337572E+01  1.02158143E+01 -5.36413280E-02  2.79038843E-01
  18   18   18     Mg   12  --   3.15063379E+01  1.03287875E+01 -9.47902754E-03  2.79266192E-01
  19   19   19     Mg   12  --   3.15828061E+01  1.00292847E+01 -1.35836203E-01  2.78777154E-01
  20   20   20     Mg   12  --   3.15329243E+01  1.00204085E+01  2.22289755E-02  2.79052997E-01
  21   21   21     Mg   12  --   3.17443246E+01  1.03348693E+01 -1.65511234E-01  2.81802472E-01
  22   22   22     Zn   30  --   5.86563488E+01  3.33229754E+01  1.19674736E-02  1.05226400E+01
  23   23   23     Zn   30  --   6.90484097E+01  2.84001147E+01  1.94174532E-02  1.06968956E+01
  24   24   24     Zn   30  --   5.96351608E+01  2.70869097E+01 -1.43738520E-02  1.05373884E+01
  25   25   25     Zn   30  --   6.88506395E+01  2.74904936E+01  2.12017728E-02  1.06986690E+01
------------------------------------------------------------------------------------------------
  Sum                            1.87986142E+03  3.23847720E+02  4.69192740E-12  1.68000000E+02
```

critic2 took 2.8 s, reading the grids included, with 16 threads (Intel(R) Xeon(R) Processor).

Then they were found with those settings in the hybrid HSE06.

```
       N       E                     dE             d eps       ncg     rms          rms(c)
DAV:   1    -0.148545174837E+03   -0.14855E+03   -0.10506E+00  2434   0.627E+01    0.600E-01
DAV:   2    -0.148594507893E+03   -0.49333E-01   -0.47916E-01  2098   0.594E+00    0.586E-01
DAV:   3    -0.148593932932E+03    0.57496E-03   -0.15812E-02  1874   0.346E+00    0.423E-01
DAV:   4    -0.148593211236E+03    0.72170E-03   -0.49919E-03  1438   0.199E+00    0.283E-01
DAV:   5    -0.148593084112E+03    0.12712E-03   -0.12101E-03   878   0.732E-01    0.203E-01
DAV:   6    -0.148593080309E+03    0.38036E-05   -0.11361E-03   872   0.318E-01    0.145E-01
DAV:   7    -0.148593053568E+03    0.26740E-04   -0.35729E-04   728   0.217E-01    0.105E-01
DAV:   8    -0.148593032065E+03    0.21503E-04   -0.18065E-04   708   0.231E-01    0.812E-02
DAV:   9    -0.148593024314E+03    0.77516E-05   -0.22023E-04   686   0.153E-01    0.585E-02
DAV:  10    -0.148593015851E+03    0.84631E-05   -0.98270E-05   686   0.259E-01    0.458E-02
DAV:  11    -0.148593015783E+03    0.67201E-07   -0.13560E-04   680   0.105E-01    0.346E-02
DAV:  12    -0.148593015408E+03    0.37579E-06   -0.78173E-05   668   0.141E-01    0.267E-02
DAV:  13    -0.148593011402E+03    0.40051E-05   -0.36800E-05   662   0.145E-01    0.202E-02
DAV:  14    -0.148593010121E+03    0.12811E-05   -0.49134E-05   662   0.766E-02
   1 F= -.14859301E+03 E0= -.14859301E+03  d E =-.408246E-22
```

```
* Integrated atomic properties
# Integrable properties 1 to 4
# Id   cp   ncp   Name  Z   mult     Volume            Pop             Lap          electrons
  1    1    1      O    8   --   8.40944273E+01  9.29706752E+00 -1.74904131E-02  7.25488577E+00
  2    2    2      O    8   --   8.36131198E+01  9.34262395E+00 -1.42688555E-01  7.25447658E+00
  3    3    3      F    9   --   8.76094560E+01  9.70611147E+00 -5.05757123E-02  7.78160545E+00
  4    4    4      F    9   --   8.24326190E+01  9.77759023E+00 -1.59405462E-02  7.78777519E+00
  5    5    5      F    9   --   8.88476405E+01  1.00571886E+01  3.44364627E-01  7.82621333E+00
  6    6    6      F    9   --   9.38459643E+01  9.86522255E+00  2.32329846E-03  7.85878244E+00
  7    7    7      F    9   --   9.38698016E+01  9.79727554E+00 -7.95589226E-02  7.85899699E+00
  8    8    8      F    9   --   9.91319521E+01  9.87836978E+00  8.63193317E-02  7.85778089E+00
  9    9    9      F    9   --   8.85676957E+01  9.81301857E+00 -1.19061411E-02  7.80388292E+00
  10   10   10     F    9   --   9.34209397E+01  9.86086279E+00  7.76276774E-02  7.85834079E+00
  11   11   11     F    9   --   9.43241638E+01  9.88397082E+00  5.40609314E-02  7.85945134E+00
  12   12   12     F    9   --   9.71557442E+01  9.75772039E+00  9.59221889E-02  7.79769462E+00
  13   13   13     F    9   --   9.75354244E+01  9.75551017E+00  1.32562360E-01  7.82350653E+00
  14   14   14     F    9   --   9.46703331E+01  9.92962342E+00 -2.16597781E-01  7.85819900E+00
  15   15   15     F    9   --   9.42430501E+01  1.00482903E+01 -2.07824522E-02  7.85919573E+00
  16   16   16     F    9   --   9.52915995E+01  9.89856027E+00  7.27202160E-05  7.85698728E+00
  17   17   17     Mg   12  --   3.16112978E+01  1.02189964E+01 -6.04072943E-02  2.81701691E-01
  18   18   18     Mg   12  --   3.15835279E+01  1.03319862E+01 -1.02757866E-02  2.81941395E-01
  19   19   19     Mg   12  --   3.16572554E+01  1.00324752E+01 -1.38814326E-01  2.81546359E-01
  20   20   20     Mg   12  --   3.16116650E+01  1.00235958E+01  2.06033401E-02  2.81730494E-01
  21   21   21     Mg   12  --   3.18088955E+01  1.03380563E+01 -1.75854031E-01  2.84530476E-01
  22   22   22     Zn   30  --   5.79358253E+01  3.33059414E+01  9.54392513E-02  1.05060963E+01
  23   23   23     Zn   30  --   6.81759197E+01  2.83838892E+01  2.16869861E-02  1.06813216E+01
  24   24   24     Zn   30  --   5.88460888E+01  2.70695904E+01 -1.50556790E-02  1.05204653E+01
  25   25   25     Zn   30  --   6.79770135E+01  2.74740617E+01  2.49649270E-02  1.06828918E+01
------------------------------------------------------------------------------------------------
  Sum                            1.87986142E+03  3.23847599E+02 -7.91318400E-13  1.68000000E+02
```

The error bar is the root of the sum of the squares of the two changes in each element's mean. It covers the settings and the choice between these two functionals, and not the choice of how to divide space.

| Element | First run (e) | Lighter settings (e) | HSE06 (e) | ± |
| --- | --- | --- | --- | --- |
| Mg | +1.722 | +1.720 | +1.718 | 0.003 |
| Zn | +1.384 | +1.386 | +1.402 | 0.016 |
| O | -1.239 | -1.241 | -1.255 | 0.014 |
| F | -0.833 | -0.833 | -0.835 | 0.002 |

Hirshfeld's rule divides space otherwise. It shares the density at each point among the atoms in proportion to their free, neutral densities, and usually gives smaller charges. Here it was applied to the smooth valence density of the first run.

```
* Integrated atomic properties
# Integrable properties 1 to 4
# Id   cp   ncp   Name  Z   mult     Volume            Pop             Lap          electrons
  1    1    1      O    8   --   5.16933332E+01  8.34895529E+00 -1.97537173E+00  6.33359572E+00
  2    2    2      O    8   --   5.16269111E+01  8.32675541E+00 -1.95278660E+00  6.33624197E+00
  3    3    3      F    9   --   5.84500125E+01  9.16728467E+00 -2.16144052E+00  7.21406671E+00
  4    4    4      F    9   --   5.52461890E+01  9.17840982E+00 -2.19183524E+00  7.21322287E+00
  5    5    5      F    9   --   5.68584666E+01  9.21054675E+00 -2.41824051E+00  7.18920694E+00
  6    6    6      F    9   --   5.68598575E+01  9.21303707E+00 -2.63632431E+00  7.16603997E+00
  7    7    7      F    9   --   5.68415021E+01  9.28719917E+00 -2.64235492E+00  7.16594999E+00
  8    8    8      F    9   --   5.88416925E+01  9.18062269E+00 -2.61615183E+00  7.16759028E+00
  9    9    9      F    9   --   5.71093759E+01  9.17899312E+00 -2.31545533E+00  7.19323882E+00
  10   10   10     F    9   --   5.69066626E+01  9.19756616E+00 -2.62054023E+00  7.16849259E+00
  11   11   11     F    9   --   5.69752013E+01  9.22769062E+00 -2.64060805E+00  7.16587150E+00
  12   12   12     F    9   --   6.36181818E+01  9.26208491E+00 -2.20947700E+00  7.20651505E+00
  13   13   13     F    9   --   6.29128353E+01  9.34245618E+00 -2.34488594E+00  7.19872756E+00
  14   14   14     F    9   --   5.75427456E+01  9.22166833E+00 -2.60959601E+00  7.17107174E+00
  15   15   15     F    9   --   5.69826360E+01  9.19490289E+00 -2.63652852E+00  7.16608242E+00
  16   16   16     F    9   --   5.72541882E+01  9.26606850E+00 -2.63905635E+00  7.16331209E+00
  17   17   17     Mg   12  --   1.06110174E+02  1.15515006E+01  5.29093416E+00  1.67171554E+00
  18   18   18     Mg   12  --   1.07440267E+02  1.15486151E+01  5.27854580E+00  1.66826378E+00
  19   19   19     Mg   12  --   1.07854563E+02  1.15415102E+01  5.45181030E+00  1.69883114E+00
  20   20   20     Mg   12  --   1.05766077E+02  1.15501355E+01  5.28129510E+00  1.66915416E+00
  21   21   21     Mg   12  --   1.14535689E+02  1.15924009E+01  5.36524285E+00  1.69067828E+00
  22   22   22     Zn   30  --   1.03611740E+02  3.89497802E+01  3.57069905E+00  1.15577955E+01
  23   23   23     Zn   30  --   1.06362243E+02  2.88719261E+01  2.43142387E+00  1.16299304E+01
  24   24   24     Zn   30  --   1.07405583E+02  2.88090954E+01  3.52363567E+00  1.15615877E+01
  25   25   25     Zn   30  --   1.05055293E+02  3.05670179E+01  2.41706627E+00  1.16328172E+01
------------------------------------------------------------------------------------------------
  Sum                            1.87986142E+03  3.30786223E+02 -8.46204884E-10  1.68000000E+02
```

critic2 took 12.4 s, reading the grids included, with 16 threads (Intel(R) Xeon(R) Processor).

| Element | Valence | Mean N | Hirshfeld charge (e) | Bader charge (e) |
| --- | --- | --- | --- | --- |
| Mg | 2 | 1.680 | +0.320 | +1.722 |
| Zn | 12 | 11.596 | +0.404 | +1.384 |
| O | 6 | 6.335 | -0.335 | -1.239 |
| F | 7 | 7.182 | -0.182 | -0.833 |

The nominal charges are oxidation states that were assumed with the composition, and not calculated, so they need not be this structure's. Against them the mean Bader charges are Mg +1.72 for +2 (86%), Zn +1.38 for +2 (69%), O -1.24 for -2 (62%) and F -0.83 for -1 (83%).

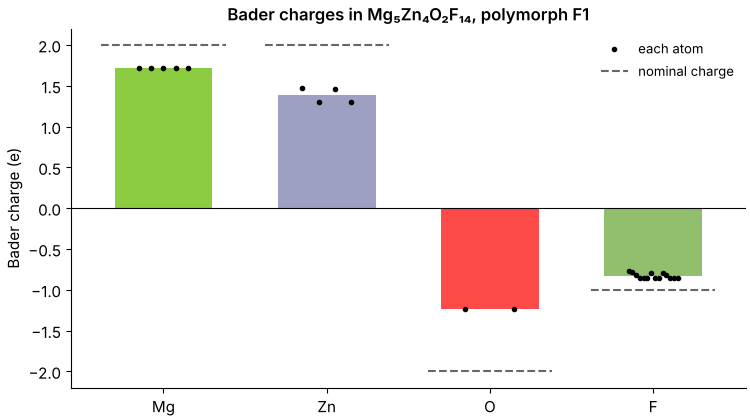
The Bader charge of each atom (dots) and each element's mean (bars), with the assumed nominal charges (dashed).

Neighbours are pairs with no third atom in the sphere that they span, and within 1.2 times either atom's nearest distance, with each distance scaled by the two covalent radii. A contact with under a fifth of the density of the densest one between the same elements is left out, as is one whose line dips twice. Along each pair's straight line the density of all electrons was interpolated, and its least value found. That lies close to the bond critical point of an unbent bond. It is low where closed shells touch, and higher where electrons are shared. Its place divides the distance into two radii.

| Pair | Distance (Å) | In the cell | Least density (e/Å³) | First radius (Å) | Second radius (Å) |
| --- | --- | --- | --- | --- | --- |
| Zn4–O2 | 1.920 | 2 | 0.680 | 0.94 | 0.98 |
| Zn2–O1 | 1.923 | 2 | 0.674 | 0.94 | 0.98 |
| Zn4–O1 | 1.951 | 1 | 0.634 | 0.96 | 1.00 |
| Zn2–O2 | 1.954 | 1 | 0.629 | 0.96 | 1.00 |
| Zn3–O1 | 1.977 | 1 | 0.591 | 0.97 | 1.01 |
| Zn1–O2 | 1.995 | 1 | 0.567 | 0.98 | 1.02 |
| Zn2–F1 | 1.974 | 1 | 0.514 | 0.97 | 1.01 |
| Zn4–F2 | 1.977 | 1 | 0.509 | 0.97 | 1.01 |
| Zn1–F3 | 2.017 | 1 | 0.460 | 0.99 | 1.03 |
| Zn3–F11 | 2.040 | 1 | 0.446 | 1.00 | 1.04 |
| Zn1–F7 | 2.044 | 2 | 0.437 | 1.00 | 1.04 |
| Zn3–F10 | 2.047 | 2 | 0.441 | 1.00 | 1.04 |
| Zn1–F2 | 2.072 | 2 | 0.405 | 1.02 | 1.06 |
| Zn3–F1 | 2.077 | 2 | 0.401 | 1.02 | 1.06 |
| Mg5–F14 | 1.956 | 1 | 0.310 | 0.86 | 1.10 |
| Mg2–F6 | 1.968 | 1 | 0.300 | 0.87 | 1.10 |
| Mg3–F8 | 1.970 | 1 | 0.298 | 0.87 | 1.10 |
| Mg1–F4 | 1.971 | 1 | 0.298 | 0.87 | 1.10 |
| Mg2–F5 | 1.972 | 1 | 0.296 | 0.87 | 1.10 |
| Mg4–F9 | 1.972 | 1 | 0.296 | 0.87 | 1.10 |
| Mg4–F13 | 1.973 | 1 | 0.296 | 0.87 | 1.10 |
| Mg1–F12 | 1.975 | 1 | 0.294 | 0.87 | 1.11 |
| Mg3–F7 | 1.988 | 1 | 0.280 | 0.87 | 1.11 |
| Mg3–F3 | 1.992 | 2 | 0.282 | 0.88 | 1.12 |
| Mg5–F11 | 1.993 | 2 | 0.287 | 0.88 | 1.12 |
| Mg2–F14 | 1.999 | 2 | 0.277 | 0.88 | 1.12 |
| Mg1–F8 | 2.000 | 2 | 0.277 | 0.88 | 1.12 |
| Mg4–F5 | 2.002 | 2 | 0.275 | 0.88 | 1.12 |
| Mg4–F4 | 2.003 | 2 | 0.274 | 0.88 | 1.12 |
| Mg1–F13 | 2.005 | 2 | 0.273 | 0.88 | 1.12 |
| Mg2–F9 | 2.005 | 2 | 0.272 | 0.88 | 1.12 |
| Mg3–F12 | 2.005 | 2 | 0.273 | 0.88 | 1.12 |
| Mg5–F6 | 2.006 | 2 | 0.271 | 0.88 | 1.12 |
| Mg5–F10 | 2.010 | 1 | 0.273 | 0.88 | 1.13 |

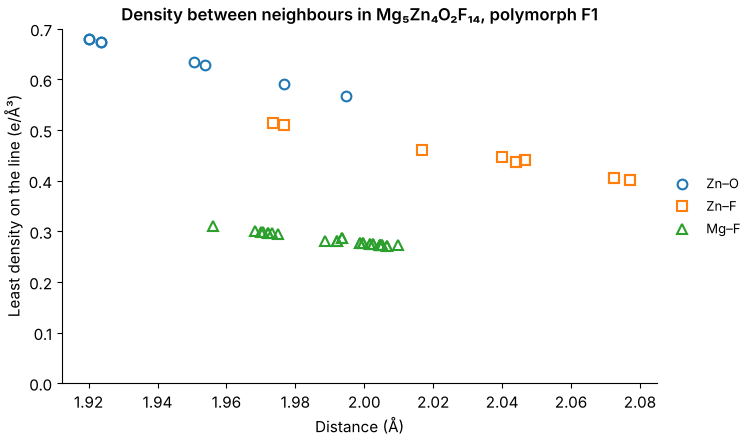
The least electron density on the straight line between each pair of neighbours, against their distance.

This is the density in e/Å³ along the densest contact of each pair of elements, against the share of the way from the first atom to the second.

| Share | Zn–O, 1.92 Å | Zn–F, 1.97 Å | Mg–F, 1.96 Å |
| --- | --- | --- | --- |
| 0.15 | 45.3 | 42.6 | 19 |
| 0.20 | 22 | 19.9 | 8.18 |
| 0.25 | 9.36 | 8.33 | 3.36 |
| 0.30 | 4 | 3.52 | 1.4 |
| 0.35 | 1.86 | 1.62 | 0.632 |
| 0.40 | 1.03 | 0.861 | 0.363 |
| 0.45 | 0.731 | 0.576 | 0.31 |
| 0.50 | 0.685 | 0.515 | 0.375 |
| 0.55 | 0.795 | 0.601 | 0.539 |
| 0.60 | 1.06 | 0.847 | 0.843 |
| 0.65 | 1.53 | 1.33 | 1.38 |
| 0.70 | 2.26 | 2.19 | 2.29 |
| 0.75 | 3.36 | 3.66 | 3.83 |
| 0.80 | 4.89 | 6.07 | 6.33 |
| 0.85 | 6.82 | 9.5 | 9.85 |

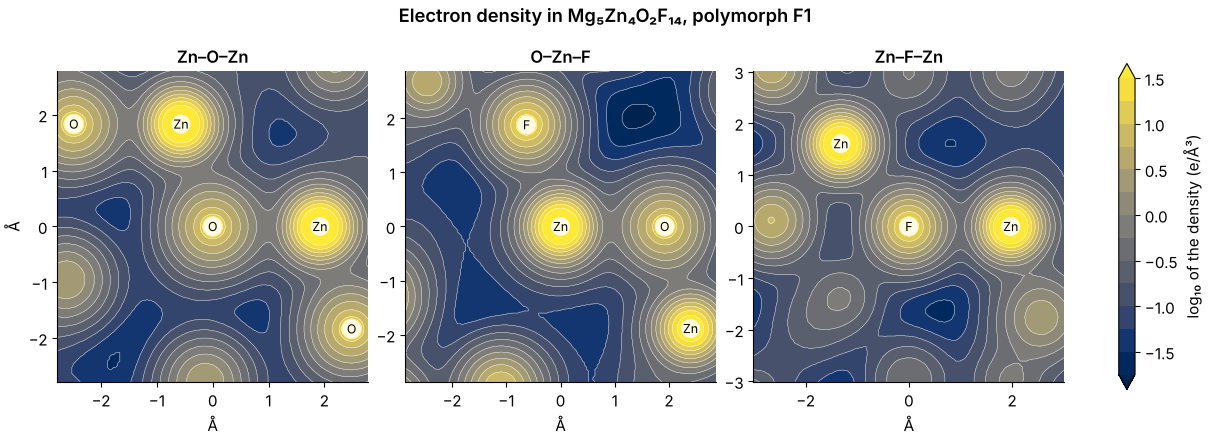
The density of all electrons in planes through Zn–O–Zn, O–Zn–F and Zn–F–Zn, with contours a quarter of a decade apart. Atoms within 0.35 Å of a plane are labelled.

The electron localisation function, ELF, is near 1 where electrons pair, 0.5 in a uniform gas, and near 0 between closed shells. It was found from the smooth valence orbitals on a grid of 20×28×120 points, so it is only qualitative near a nucleus, and means nothing inside the cores. These are its values along the same lines.

| Share | Zn–O | Zn–F | Mg–F |
| --- | --- | --- | --- |
| 0.25 | 0.03 | 0.03 | 0.04 |
| 0.30 | 0.07 | 0.08 | 0.11 |
| 0.35 | 0.13 | 0.12 | 0.24 |
| 0.40 | 0.17 | 0.13 | 0.40 |
| 0.45 | 0.18 | 0.12 | 0.54 |
| 0.50 | 0.26 | 0.13 | 0.65 |
| 0.55 | 0.46 | 0.29 | 0.74 |
| 0.60 | 0.70 | 0.55 | 0.80 |
| 0.65 | 0.82 | 0.75 | 0.83 |
| 0.70 | 0.85 | 0.82 | 0.85 |
| 0.75 | 0.82 | 0.82 | 0.84 |

| Pair | Mean ELF where the density is least |
| --- | --- |
| Zn–O | 0.22 |
| Zn–F | 0.11 |
| Mg–F | 0.50 |

Only the outer shell of Mg counts in this ELF, which raises it beside that element even where a bond is ionic. A high value there doesn't show covalent bonding.

Its maxima above 0.6 that lie over 0.45 Å from every nucleus mark bonding pairs, lone pairs, or the closed outer shell of an anion or a cation. One this close to a heavy atom can lie inside its core. In a void with almost no density the function is unreliable. Those over 0.5 Å beyond the nearest atom's covalent radius aren't listed. This is the highest beside each site.

| Nearest site | ELF | Fractional position | Distance (Å) | Next nearest | Its distance (Å) |
| --- | --- | --- | --- | --- | --- |
| F10 | 0.86 | 0.850 0.071 0.650 | 0.58 | Zn3 | 2.28 |
| F11 | 0.86 | 0.350 0.429 0.692 | 0.53 | Zn3 | 2.24 |
| F1 | 0.86 | 0.800 0.393 0.592 | 0.55 | Zn2 | 2.02 |
| O1 | 0.85 | 0.250 0.893 0.542 | 0.58 | Zn3 | 1.41 |
| O2 | 0.85 | 0.700 0.393 0.392 | 0.61 | Zn1 | 1.39 |
| F2 | 0.85 | 0.150 0.929 0.342 | 0.52 | Zn1 | 2.08 |
| F7 | 0.85 | 0.150 0.536 0.308 | 0.56 | Zn1 | 2.11 |
| F6 | 0.85 | 0.400 0.036 0.808 | 0.61 | Mg2 | 1.36 |
| F5 | 0.85 | 0.450 0.464 0.908 | 0.56 | Mg2 | 1.42 |
| F3 | 0.85 | 0.600 0.036 0.233 | 0.53 | Mg3 | 2.07 |
| F12 | 0.85 | 0.550 0.464 0.142 | 0.58 | Mg1 | 1.41 |
| F4 | 0.85 | 0.500 0.036 0.042 | 0.60 | Mg1 | 1.37 |
| F14 | 0.85 | 0.900 0.500 0.792 | 0.55 | Mg5 | 1.43 |
| F8 | 0.85 | 0.100 0.964 0.158 | 0.54 | Mg3 | 1.44 |
| F9 | 0.84 | 0.950 0.929 0.917 | 0.56 | Mg4 | 1.46 |
| F13 | 0.84 | 0.000 0.500 0.025 | 0.53 | Mg4 | 1.46 |

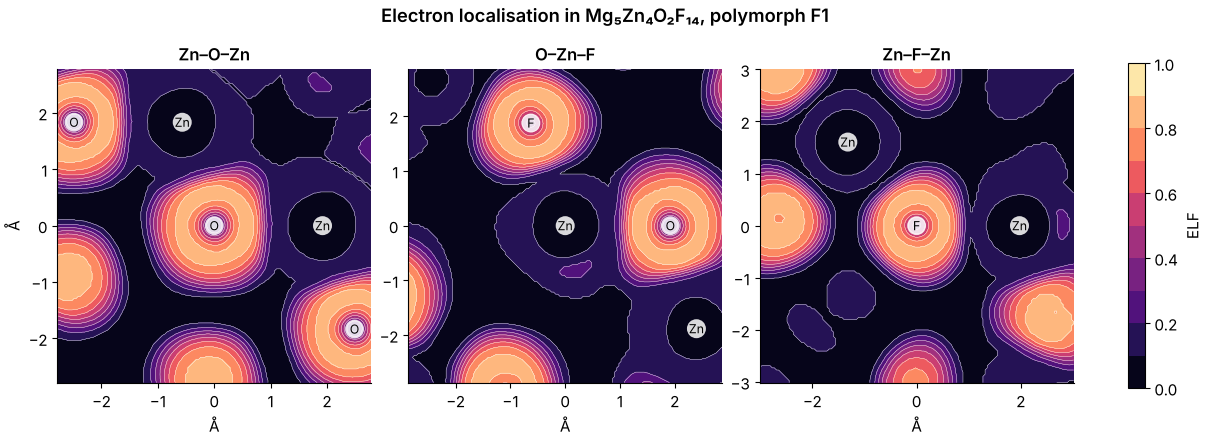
The electron localisation function of the valence electrons in planes through Zn–O–Zn, O–Zn–F and Zn–F–Zn. Atoms within 0.35 Å of a plane are labelled, and values inside their cores mean nothing. Any specks or ragged edges where the density is low are numerical noise.

VASP averages an electron's electrostatic energy in the smooth density over a small sphere round each nucleus. Between atoms of one element, a lower energy tends to bind the core electrons more tightly. It isn't a core level, which also feels exchange and correlation, and the true shape of the atom's own shells inside its sphere. So calculated core levels can split by more or less. These are VASP's values in eV, with the atoms in order of atomic number.

```
 average (electrostatic) potential at core
       1-121.3720       2-121.3518       3-119.8028       4-119.8942       5-119.5778
       6-119.4632       7-119.4613       8-119.4586       9-119.8215      10-119.4716
      11-119.4697      12-119.3315      13-119.1095      14-119.5296      15-119.4776
      16-119.4748      17 -40.2520      18 -40.2273      19 -40.3166      20 -40.2388
      21 -40.1420      22 -69.8047      23 -69.9329      24 -69.6509      25 -69.9420
```

| Site | Energy at the core (eV) | Below the element's mean (eV) | Madelung potential of the Bader charges (V) | Of the nominal charges (V) |
| --- | --- | --- | --- | --- |
| Mg1 | -40.252 | +0.02 | -19.16 | -22.47 |
| Mg2 | -40.227 | -0.01 | -19.23 | -22.62 |
| Mg3 | -40.317 | +0.08 | -19.04 | -22.37 |
| Mg4 | -40.239 | 0.00 | -19.17 | -22.52 |
| Mg5 | -40.142 | -0.09 | -18.94 | -22.30 |
| Zn1 | -69.805 | -0.03 | -16.37 | -21.88 |
| Zn2 | -69.933 | +0.10 | -14.04 | -21.86 |
| Zn3 | -69.651 | -0.18 | -16.05 | -21.63 |
| Zn4 | -69.942 | +0.11 | -13.99 | -21.86 |
| O1 | -121.372 | +0.01 | +16.57 | +25.90 |
| O2 | -121.352 | -0.01 | +16.53 | +25.78 |
| F1 | -119.803 | +0.28 | +9.43 | +13.02 |
| F2 | -119.894 | +0.37 | +9.70 | +13.14 |
| F3 | -119.578 | +0.05 | +10.11 | +12.40 |
| F4 | -119.463 | -0.06 | +10.77 | +12.26 |
| F5 | -119.461 | -0.06 | +10.76 | +12.23 |
| F6 | -119.459 | -0.07 | +10.71 | +12.15 |
| F7 | -119.822 | +0.30 | +9.79 | +12.56 |
| F8 | -119.472 | -0.05 | +10.79 | +12.31 |
| F9 | -119.470 | -0.05 | +10.76 | +12.21 |
| F10 | -119.332 | -0.19 | +9.09 | +11.85 |
| F11 | -119.109 | -0.42 | +9.50 | +11.67 |
| F12 | -119.530 | +0.01 | +10.81 | +12.35 |
| F13 | -119.478 | -0.05 | +10.78 | +12.27 |
| F14 | -119.475 | -0.05 | +10.73 | +12.16 |

The Madelung potentials are Ewald sums over point charges at the other nuclei. A higher one binds electrons more tightly, but it leaves out the atom's own charge and the shapes of its neighbours, so it need not follow small shifts. Their energy, E = ½ Σ qV, is -8.19 eV per atom with the Bader charges and -13.50 with the nominal ones.
